# Absorption with the atoms in motion: Ba2Ge3Br16, polymorph S1

The nominal charges in Ba2Ge3Br16 are Ba +2, Ge +4 and Br -1.

## Absorption with the atoms in motion, of Ba2Ge3Br16 in polymorph S1

Structure: S1 (P1), 42 atoms

Displacing a supercell's atoms lets light drive transitions that the static crystal forbids, by momentum or by symmetry, and it shifts and smears the allowed ones. So the independent-particle spectrum of the main supercell of 42 atoms, from the calculation of the gap against temperature, is compared at rest and as displaced for 300 K. Each is VASP's, in r²SCAN+rVV10 at the held density, on a 3×3×2 mesh of 9 distinct wave vectors, with Gaussians of 0.1 eV. It is used up to 5.82 eV, within which the empty bands cover every transition. The density comes from one wave vector and the mesh need not have the crystal's symmetry, so directions that should be alike can differ a little.

### At rest

The least gap on the mesh is 2.6543 eV. VASP printed these diagonal components:

```
  frequency dependent IMAGINARY DIELECTRIC FUNCTION (independent particle, no local field effects) density-density
     E(ev)      X         Y         Z
    1.500000    0.000000    0.000000    0.000000
    1.600000    0.000000    0.000000    0.000000
    1.700000    0.000000    0.000000    0.000000
    1.800000    0.000000    0.000000    0.000000
    1.900000    0.000000    0.000000    0.000000
    2.000000    0.000000    0.000000    0.000000
    2.100000    0.000000    0.000000    0.000000
    2.200000    0.000000    0.000000    0.000000
    2.300000    0.000000    0.000000    0.000000
    2.400000    0.000009    0.000019    0.000012
    2.500000    0.000850    0.001138    0.001114
    2.600000    0.016985    0.009316    0.018713
    2.700000    0.106832    0.016395    0.086070
    2.800000    0.321006    0.053476    0.235803
    2.900000    0.840921    0.112590    0.722098
    3.000000    1.855728    0.156750    1.587388
    3.100000    2.426914    0.193575    1.891792
    3.200000    1.990871    0.168095    1.642243
    3.300000    1.449679    0.142188    1.706311
    3.400000    1.379749    0.197581    1.658470
    3.500000    1.410155    0.371058    1.674180
    3.600000    1.277363    0.637632    1.633418
    3.700000    1.261674    1.159091    1.544713
    3.800000    1.243880    1.326745    1.474317
    3.900000    1.099933    1.090840    1.430539
    4.000000    0.966499    0.978225    1.362916
    4.100000    1.044350    0.882745    1.345519
    4.200000    1.068970    0.951904    1.409293
    4.300000    0.936672    0.956863    1.384848
    4.400000    0.888483    0.854087    1.157043
    4.500000    0.827774    0.914795    0.859204
    4.600000    0.782854    1.018578    0.690208
    4.700000    0.672506    0.945275    0.564234
    4.800000    0.426622    1.090470    0.495826
    4.900000    0.411457    1.101508    0.437443
    5.000000    0.467906    0.847885    0.418298
    5.100000    0.474590    0.682735    0.340752
    5.200000    0.489902    0.450753    0.245759
    5.300000    0.436183    0.329749    0.228443
    5.400000    0.470042    0.413203    0.290860
    5.500000    0.665740    0.694255    0.429759
    5.600000    0.717884    0.678172    0.723096
    5.700000    0.813890    0.689804    1.051949
    5.800000    1.230071    0.893526    1.376297
```

### At 300 K, pattern 1, forward

The least gap on the mesh is 2.1036 eV. VASP printed these diagonal components:

```
  frequency dependent IMAGINARY DIELECTRIC FUNCTION (independent particle, no local field effects) density-density
     E(ev)      X         Y         Z
    1.500000    0.000000    0.000000    0.000000
    1.600000    0.000000    0.000000    0.000000
    1.700000    0.000000    0.000000    0.000000
    1.800000    0.000000    0.000001    0.000000
    1.900000    0.000007    0.000131    0.000062
    2.000000    0.000428    0.003538    0.002542
    2.100000    0.007827    0.019996    0.029303
    2.200000    0.073457    0.045634    0.148643
    2.300000    0.356183    0.071650    0.512164
    2.400000    0.752372    0.077686    0.862237
    2.500000    0.662859    0.067037    0.780197
    2.600000    0.448632    0.066297    0.627864
    2.700000    0.468469    0.085210    0.577622
    2.800000    0.719071    0.143046    0.697035
    2.900000    1.006923    0.237439    1.038508
    3.000000    1.112199    0.360995    1.208636
    3.100000    1.290323    0.552014    1.468575
    3.200000    1.508922    0.801100    1.727933
    3.300000    1.518068    0.937507    1.814152
    3.400000    1.423182    0.922843    1.729711
    3.500000    1.336756    0.929699    1.721369
    3.600000    1.172175    1.000456    1.653941
    3.700000    1.347700    0.964920    1.523464
    3.800000    1.393217    0.979087    1.511581
    3.900000    1.334236    1.003852    1.396869
    4.000000    1.214607    1.009366    1.288739
    4.100000    1.108930    1.024040    1.233802
    4.200000    0.957323    0.876849    1.005445
    4.300000    0.887806    0.903315    0.869046
    4.400000    0.859294    0.935752    0.719821
    4.500000    0.806342    0.808849    0.595692
    4.600000    0.743502    0.648603    0.505355
    4.700000    0.709465    0.602871    0.410939
    4.800000    0.603148    0.593318    0.372275
    4.900000    0.546315    0.646355    0.325439
    5.000000    0.549083    0.578291    0.297605
    5.100000    0.510622    0.527449    0.320357
    5.200000    0.556636    0.537064    0.314281
    5.300000    0.615853    0.564778    0.378454
    5.400000    0.695575    0.667871    0.590054
    5.500000    0.845740    0.920567    0.854529
    5.600000    1.088223    1.135417    1.114403
    5.700000    1.336610    1.357850    1.380048
    5.800000    1.765898    1.913206    1.919202
```

### At 300 K, pattern 1, reversed

The least gap on the mesh is 2.0570 eV. VASP printed these diagonal components:

```
  frequency dependent IMAGINARY DIELECTRIC FUNCTION (independent particle, no local field effects) density-density
     E(ev)      X         Y         Z
    1.500000    0.000000    0.000000    0.000000
    1.600000    0.000000    0.000000    0.000000
    1.700000    0.000000    0.000000    0.000000
    1.800000    0.000001    0.000002    0.000001
    1.900000    0.000102    0.000294    0.000110
    2.000000    0.003670    0.005867    0.002924
    2.100000    0.045240    0.024074    0.029429
    2.200000    0.266254    0.039288    0.135007
    2.300000    0.723108    0.044464    0.432100
    2.400000    1.210757    0.088616    0.983924
    2.500000    1.266985    0.120039    1.273099
    2.600000    1.386998    0.123905    1.306661
    2.700000    2.048258    0.187715    1.418766
    2.800000    3.053676    0.322648    1.849312
    2.900000    2.623429    0.454418    2.373597
    3.000000    1.662789    0.465586    2.392827
    3.100000    1.521173    0.409431    2.207731
    3.200000    1.492034    0.426991    2.051168
    3.300000    1.306232    0.510477    1.773755
    3.400000    0.957604    0.693100    1.411514
    3.500000    0.812709    0.970502    1.081579
    3.600000    0.777817    1.028364    1.014856
    3.700000    0.699948    1.132794    1.006221
    3.800000    0.663355    1.188127    1.084693
    3.900000    0.742774    1.183102    1.180433
    4.000000    0.840190    1.227882    1.177574
    4.100000    0.845964    1.223736    1.166024
    4.200000    0.806330    1.212403    1.148939
    4.300000    0.719463    1.286448    1.129504
    4.400000    0.590659    1.408125    1.039712
    4.500000    0.515596    1.141107    0.766953
    4.600000    0.482830    0.949530    0.687019
    4.700000    0.458857    0.902054    0.690938
    4.800000    0.465736    0.813695    0.644753
    4.900000    0.497818    0.681660    0.488044
    5.000000    0.464433    0.588269    0.447741
    5.100000    0.479697    0.684370    0.464440
    5.200000    0.555464    0.595969    0.558415
    5.300000    0.775941    0.583856    0.993769
    5.400000    1.053618    0.726088    1.437929
    5.500000    1.156596    0.790183    1.560499
    5.600000    1.422572    1.171484    1.723990
    5.700000    1.790074    1.828757    1.982076
    5.800000    1.969418    2.407622    2.315361
```

### At 300 K, pattern 2, forward

The least gap on the mesh is 2.3363 eV. VASP printed these diagonal components:

```
  frequency dependent IMAGINARY DIELECTRIC FUNCTION (independent particle, no local field effects) density-density
     E(ev)      X         Y         Z
    1.500000    0.000000    0.000000    0.000000
    1.600000    0.000000    0.000000    0.000000
    1.700000    0.000000    0.000000    0.000000
    1.800000    0.000000    0.000000    0.000000
    1.900000    0.000000    0.000000    0.000000
    2.000000    0.000000    0.000000    0.000000
    2.100000    0.000027    0.000011    0.000041
    2.200000    0.001786    0.000617    0.002434
    2.300000    0.034485    0.007706    0.034059
    2.400000    0.282879    0.034570    0.214465
    2.500000    0.771384    0.076269    0.607733
    2.600000    0.663983    0.119452    0.789530
    2.700000    0.757121    0.186063    1.005502
    2.800000    1.062309    0.212135    1.178470
    2.900000    0.984501    0.241619    1.021941
    3.000000    1.109787    0.342741    1.159125
    3.100000    1.480295    0.504935    1.522073
    3.200000    1.810030    0.718907    1.739749
    3.300000    1.683715    0.919613    1.630223
    3.400000    1.500095    1.035429    1.587404
    3.500000    1.276184    1.019720    1.466315
    3.600000    1.179735    0.993555    1.456759
    3.700000    1.139079    0.967346    1.604622
    3.800000    1.037147    0.856101    1.531830
    3.900000    0.942497    0.809787    1.292964
    4.000000    0.918587    0.859869    1.165671
    4.100000    0.958400    1.034769    1.170916
    4.200000    0.842818    1.168011    1.100654
    4.300000    0.718886    1.173364    1.067932
    4.400000    0.707466    1.142085    1.055200
    4.500000    0.688943    1.048508    0.907710
    4.600000    0.705963    0.976903    0.719557
    4.700000    0.755194    0.862679    0.587530
    4.800000    0.689357    0.859350    0.494583
    4.900000    0.641213    0.842333    0.480898
    5.000000    0.614280    0.704324    0.488780
    5.100000    0.531782    0.642473    0.475989
    5.200000    0.550402    0.611327    0.459072
    5.300000    0.706650    0.655808    0.582251
    5.400000    0.944021    0.713705    0.760947
    5.500000    1.130601    0.814270    1.009471
    5.600000    1.225299    1.038428    1.216422
    5.700000    1.440258    1.328376    1.294908
    5.800000    2.048843    1.642806    1.561885
```

### At 300 K, pattern 2, reversed

The least gap on the mesh is 1.7590 eV. VASP printed these diagonal components:

```
  frequency dependent IMAGINARY DIELECTRIC FUNCTION (independent particle, no local field effects) density-density
     E(ev)      X         Y         Z
    1.500000    0.000018    0.000008    0.000008
    1.600000    0.001293    0.000555    0.000688
    1.700000    0.014647    0.005275    0.009440
    1.800000    0.037092    0.009084    0.024396
    1.900000    0.068207    0.012993    0.030491
    2.000000    0.140362    0.023770    0.079109
    2.100000    0.282372    0.036156    0.224957
    2.200000    0.532246    0.049034    0.380434
    2.300000    0.809420    0.072288    0.612039
    2.400000    0.847129    0.088369    0.863210
    2.500000    0.814194    0.089326    1.054765
    2.600000    0.917731    0.097924    1.329778
    2.700000    1.384886    0.134625    1.611353
    2.800000    1.923025    0.223694    1.997910
    2.900000    2.006209    0.310706    1.859603
    3.000000    1.768160    0.439734    1.659871
    3.100000    1.668688    0.569473    2.020274
    3.200000    1.675157    0.713311    2.185984
    3.300000    1.762545    0.894102    1.847143
    3.400000    1.690277    1.023626    1.792993
    3.500000    1.428228    1.096027    1.729793
    3.600000    1.260052    1.051725    1.654844
    3.700000    1.179683    0.992215    1.604001
    3.800000    1.122063    0.942949    1.521186
    3.900000    1.135233    0.961326    1.411361
    4.000000    1.124924    1.077968    1.178599
    4.100000    1.100832    1.156396    1.052078
    4.200000    0.971744    1.107783    0.870387
    4.300000    0.867944    0.953432    0.763329
    4.400000    0.777131    0.845056    0.717924
    4.500000    0.657027    0.779286    0.586230
    4.600000    0.528280    0.781954    0.484158
    4.700000    0.474996    0.683158    0.428932
    4.800000    0.481439    0.584707    0.416322
    4.900000    0.483753    0.575291    0.484016
    5.000000    0.560295    0.545833    0.522538
    5.100000    0.700087    0.502197    0.531515
    5.200000    0.722767    0.456420    0.568131
    5.300000    0.750688    0.466696    0.657161
    5.400000    0.821912    0.506817    0.805933
    5.500000    0.993453    0.751520    1.098146
    5.600000    1.527299    1.295926    1.598946
    5.700000    2.486992    1.954535    2.053678
    5.800000    2.925863    2.461496    2.379846
```

### The onset and the weight

VASP's data file has the same curves more finely. Averaged over the three directions, over steps of 0.02 eV, and over each pair of arrangements, they are:

```
E (eV), at rest, pattern 1, pattern 2
1.56 0.0000 0.0000 0.0001
1.58 0.0000 0.0000 0.0002
1.60 0.0000 0.0000 0.0004
1.62 0.0000 0.0000 0.0008
1.64 0.0000 0.0000 0.0014
1.66 0.0000 0.0000 0.0023
1.68 0.0000 0.0000 0.0035
1.70 0.0000 0.0000 0.0049
1.72 0.0000 0.0000 0.0065
1.74 0.0000 0.0000 0.0081
1.76 0.0000 0.0000 0.0095
1.78 0.0000 0.0000 0.0107
1.80 0.0000 0.0000 0.0118
1.82 0.0000 0.0000 0.0127
1.84 0.0000 0.0000 0.0137
1.86 0.0000 0.0000 0.0150
1.88 0.0000 0.0000 0.0166
1.90 0.0000 0.0001 0.0186
1.92 0.0000 0.0003 0.0211
1.94 0.0000 0.0005 0.0243
1.96 0.0000 0.0010 0.0284
1.98 0.0000 0.0019 0.0338
2.00 0.0000 0.0032 0.0406
2.02 0.0000 0.0052 0.0490
2.04 0.0000 0.0082 0.0585
2.06 0.0000 0.0124 0.0689
2.08 0.0000 0.0182 0.0797
2.10 0.0000 0.0261 0.0906
2.12 0.0000 0.0367 0.1018
2.14 0.0000 0.0506 0.1139
2.16 0.0000 0.0683 0.1274
2.18 0.0000 0.0907 0.1431
2.20 0.0000 0.1184 0.1612
2.22 0.0000 0.1523 0.1813
2.24 0.0000 0.1930 0.2025
2.26 0.0000 0.2408 0.2234
2.28 0.0000 0.2958 0.2431
2.30 0.0000 0.3569 0.2617
2.32 0.0000 0.4224 0.2802
2.34 0.0000 0.4894 0.3005
2.36 0.0000 0.5543 0.3248
2.38 0.0000 0.6131 0.3541
2.40 0.0000 0.6617 0.3887
2.42 0.0000 0.6967 0.4270
2.44 0.0001 0.7162 0.4667
2.46 0.0002 0.7203 0.5049
2.48 0.0005 0.7116 0.5394
2.50 0.0011 0.6949 0.5686
2.52 0.0020 0.6760 0.5921
2.54 0.0037 0.6604 0.6104
2.56 0.0062 0.6520 0.6250
2.58 0.0099 0.6522 0.6383
2.60 0.0151 0.6605 0.6534
2.62 0.0220 0.6752 0.6736
2.64 0.0308 0.6953 0.7020
2.66 0.0416 0.7213 0.7406
2.68 0.0546 0.7549 0.7895
2.70 0.0699 0.7984 0.8469
2.72 0.0879 0.8530 0.9086
2.74 0.1091 0.9177 0.9696
2.76 0.1345 0.9891 1.0244
2.78 0.1656 1.0618 1.0684
2.80 0.2040 1.1302 1.0987
2.82 0.2515 1.1893 1.1143
2.84 0.3097 1.2356 1.1161
2.86 0.3797 1.2675 1.1068
2.88 0.4628 1.2848 1.0901
2.90 0.5594 1.2883 1.0709
2.92 0.6699 1.2801 1.0544
2.94 0.7933 1.2631 1.0450
2.96 0.9268 1.2412 1.0457
2.98 1.0648 1.2189 1.0576
3.00 1.1991 1.2010 1.0805
3.02 1.3191 1.1911 1.1127
3.04 1.4146 1.1912 1.1522
3.06 1.4779 1.2012 1.1969
3.08 1.5064 1.2190 1.2450
3.10 1.5025 1.2416 1.2942
3.12 1.4733 1.2658 1.3423
3.14 1.4276 1.2888 1.3867
3.16 1.3741 1.3086 1.4247
3.18 1.3193 1.3240 1.4540
3.20 1.2674 1.3344 1.4732
3.22 1.2209 1.3396 1.4821
3.24 1.1807 1.3395 1.4819
3.26 1.1472 1.3344 1.4752
3.28 1.1203 1.3245 1.4656
3.30 1.0998 1.3098 1.4564
3.32 1.0854 1.2904 1.4498
3.34 1.0766 1.2669 1.4465
3.36 1.0730 1.2408 1.4451
3.38 1.0739 1.2142 1.4432
3.40 1.0788 1.1900 1.4380
3.42 1.0878 1.1706 1.4273
3.44 1.1007 1.1573 1.4105
3.46 1.1169 1.1496 1.3882
3.48 1.1348 1.1453 1.3625
3.50 1.1516 1.1420 1.3362
3.52 1.1643 1.1375 1.3121
3.54 1.1717 1.1309 1.2924
3.56 1.1748 1.1229 1.2784
3.58 1.1771 1.1148 1.2701
3.60 1.1833 1.1081 1.2663
3.62 1.1974 1.1040 1.2652
3.64 1.2210 1.1028 1.2646
3.66 1.2525 1.1044 1.2623
3.68 1.2878 1.1079 1.2569
3.70 1.3214 1.1125 1.2476
3.72 1.3483 1.1177 1.2346
3.74 1.3649 1.1230 1.2188
3.76 1.3698 1.1280 1.2018
3.78 1.3635 1.1326 1.1848
3.80 1.3479 1.1366 1.1686
3.82 1.3253 1.1399 1.1533
3.84 1.2981 1.1421 1.1385
3.86 1.2682 1.1429 1.1235
3.88 1.2373 1.1422 1.1079
3.90 1.2072 1.1402 1.0923
3.92 1.1794 1.1371 1.0775
3.94 1.1549 1.1337 1.0652
3.96 1.1341 1.1305 1.0567
3.98 1.1168 1.1280 1.0532
4.00 1.1027 1.1264 1.0545
4.02 1.0917 1.1252 1.0597
4.04 1.0843 1.1233 1.0668
4.06 1.0814 1.1193 1.0736
4.08 1.0837 1.1119 1.0781
4.10 1.0911 1.1001 1.0786
4.12 1.1024 1.0840 1.0742
4.14 1.1156 1.0644 1.0646
4.16 1.1281 1.0428 1.0500
4.18 1.1378 1.0211 1.0314
4.20 1.1431 1.0014 1.0102
4.22 1.1430 0.9854 0.9883
4.24 1.1375 0.9741 0.9676
4.26 1.1269 0.9677 0.9497
4.28 1.1117 0.9655 0.9353
4.30 1.0926 0.9659 0.9243
4.32 1.0704 0.9666 0.9155
4.34 1.0459 0.9647 0.9074
4.36 1.0199 0.9581 0.8985
4.38 0.9932 0.9450 0.8875
4.40 0.9666 0.9252 0.8740
4.42 0.9411 0.8993 0.8578
4.44 0.9176 0.8690 0.8393
4.46 0.8970 0.8364 0.8192
4.48 0.8802 0.8037 0.7984
4.50 0.8675 0.7726 0.7780
4.52 0.8585 0.7446 0.7589
4.54 0.8520 0.7203 0.7416
4.56 0.8465 0.6999 0.7263
4.58 0.8399 0.6832 0.7124
4.60 0.8303 0.6696 0.6995
4.62 0.8165 0.6587 0.6867
4.64 0.7984 0.6499 0.6736
4.66 0.7763 0.6425 0.6600
4.68 0.7520 0.6358 0.6460
4.70 0.7275 0.6291 0.6321
4.72 0.7053 0.6218 0.6191
4.74 0.6877 0.6132 0.6076
4.76 0.6763 0.6036 0.5984
4.78 0.6712 0.5930 0.5917
4.80 0.6711 0.5822 0.5878
4.82 0.6731 0.5715 0.5860
4.84 0.6739 0.5611 0.5857
4.86 0.6709 0.5511 0.5858
4.88 0.6627 0.5411 0.5857
4.90 0.6500 0.5309 0.5845
4.92 0.6346 0.5205 0.5824
4.94 0.6187 0.5102 0.5796
4.96 0.6037 0.5008 0.5767
4.98 0.5903 0.4930 0.5743
5.00 0.5780 0.4878 0.5727
5.02 0.5658 0.4855 0.5716
5.04 0.5526 0.4861 0.5706
5.06 0.5373 0.4891 0.5692
5.08 0.5195 0.4933 0.5670
5.10 0.4992 0.4978 0.5640
5.12 0.4772 0.5015 0.5607
5.14 0.4547 0.5046 0.5578
5.16 0.4330 0.5076 0.5564
5.18 0.4131 0.5121 0.5573
5.20 0.3956 0.5200 0.5616
5.22 0.3802 0.5331 0.5697
5.24 0.3662 0.5527 0.5817
5.26 0.3531 0.5794 0.5974
5.28 0.3412 0.6130 0.6159
5.30 0.3317 0.6524 0.6366
5.32 0.3268 0.6956 0.6587
5.34 0.3289 0.7403 0.6818
5.36 0.3399 0.7840 0.7058
5.38 0.3611 0.8248 0.7314
5.40 0.3919 0.8616 0.7591
5.42 0.4305 0.8945 0.7900
5.44 0.4738 0.9249 0.8253
5.46 0.5180 0.9547 0.8659
5.48 0.5596 0.9863 0.9129
5.50 0.5962 1.0217 0.9667
5.52 0.6266 1.0621 1.0272
5.54 0.6513 1.1083 1.0937
5.56 0.6716 1.1598 1.1649
5.58 0.6894 1.2161 1.2396
5.60 0.7065 1.2762 1.3172
5.62 0.7247 1.3389 1.3980
5.64 0.7462 1.4037 1.4828
5.66 0.7732 1.4704 1.5720
5.68 0.8082 1.5397 1.6651
5.70 0.8525 1.6129 1.7597
5.72 0.9061 1.6909 1.8523
5.74 0.9675 1.7743 1.9399
5.76 1.0337 1.8627 2.0208
5.78 1.1012 1.9546 2.0964
5.80 1.1663 2.0485 2.1703
```

Each is summed from zero, a row standing for 0.01 eV on either side, and the table gives the photon energy by which the area reaches each value. Areas are used since the mesh leaves spikes in the curve itself.

| Area under ε₂ from zero (eV) | Reached at rest by (eV) | At 300 K, pattern 1 (eV) | At 300 K, pattern 2 (eV) | Shift (meV) |
| --- | --- | --- | --- | --- |
| 0.01 | 2.757 | 2.218 | 2.080 | −608 ± 69 |
| 0.03 | 2.849 | 2.300 | 2.234 | −582 ± 33 |
| 0.1 | 2.963 | 2.427 | 2.453 | −523 ± 13 |
| 0.3 | 3.113 | 2.712 | 2.744 | −385 ± 16 |
| 1 | 3.702 | 3.286 | 3.314 | −402 ± 14 |

The area in each window, in eV, shows how the motion changes the absorption there.

| Window (eV) | At rest | At 300 K |
| --- | --- | --- |
| 1.5 to 2.0 | 0.0000 | 0.0027 ± 0.0026 |
| 2.0 to 2.5 | 0.0000 | 0.1361 ± 0.0161 |
| 2.5 to 3.0 | 0.1395 | 0.4658 ± 0.0165 |
| 3.0 to 3.5 | 0.6171 | 0.6567 ± 0.0325 |
| 3.5 to 4.0 | 0.6199 | 0.5794 ± 0.0163 |
| 4.0 to 4.5 | 0.5278 | 0.4884 ± 0.0070 |
| 4.5 to 5.0 | 0.3602 | 0.3102 ± 0.0070 |
| 5.0 to 5.5 | 0.2188 | 0.3269 ± 0.0001 |

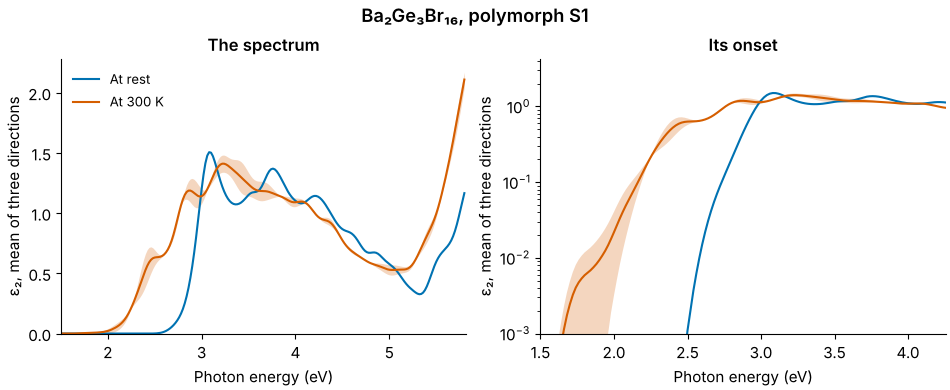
The imaginary part of the permittivity in a supercell of 42 atoms, at rest and displaced as at 300 K, on a linear and a logarithmic scale. The shading spans the two pairs of arrangements. Both curves have the same Gaussian smearing of 0.1 eV.

### Limits

The mesh's least gap at rest is 2.65 eV, against 2.65 eV at the wave vectors where the gap's shift is followed. A mesh this coarse can leave false peaks in either curve, and no finer one was tried.

The smallest areas can follow the smearing's tail and each arrangement's outermost levels, whose least gaps on the mesh are 2.10, 2.06, 2.34 and 1.76 eV. Those depend on the supercell's size, so these shifts aren't the gap's.

Electrons and holes don't interact, the gap is that of r²SCAN+rVV10, and spin–orbit coupling, thermal expansion and polar waves longer than the supercell are left out.

The bars are half the difference between two pairs of arrangements, and at least one in the last digit. They cover sampling alone, and two pairs can agree by chance.

The displacements are those of PET-MAD's harmonic phonons, and DFT's restoring work on them is 1.24 times the harmonic one.

### Wall time and hardware

VASP, r²SCAN+rVV10, self-consistent density and optical spectrum of a supercell of 42 atoms: 11 min of wall time in one run, on 60 virtual x86-64 CPUs of shared hosts, with one rank on each or on every other one
VASP, r²SCAN+rVV10, self-consistent density and optical spectrum of a supercell of 42 atoms: a median of 16.5 min of wall time each (13 to 51 over 4 runs, to the nearest minute), on 16 virtual x86-64 CPUs of shared hosts
